# Local structure and the atoms' vibrations: Ti2Si3Se9O, polymorph F1

The nominal charges in Ti2Si3Se9O are Ti +4, Si +4, Se -2 and O -2.

The phonons here are calculated in the learned interatomic potential that was used for the structure search.

Total scattering and X-ray absorption fine structure see distances between atoms, blurred by vibration. Neighbours tend to move together, so the blur is less than their separate motions would give. For two atoms joined by the unit vector d, the mean square relative displacement is σ² = d·U₁·d + d·U₂·d − 2⟨(d·u₁)(d·u₂)⟩, where U is an atom's own mean square displacement and the last term is summed over all the phonons with their phases.

Polymorph F1's values are those of ordering F1-1 (Cm, 30 atoms) alone. It stands for 100% of the weight at 300 K, which is its own and that of any other orderings that weren't calculated and are assigned to it. It is periodic, so disorder among the sites isn't included.

## Polymorph F1

The phonons are the learned potential's, from a supercell of 1860 atoms and a mesh of 22×10×2 wave vectors. Distances are those of its static structure, with no thermal expansion.

### Near contacts

Each row is a set of contacts that symmetry makes equal, in the first shell of its two elements. Two elements are listed if their shortest distance is within 1.25 times the larger of their nearest-neighbour distances. A shell ends at the widest gap in their distances that begins within 1.35 times the shortest. σ² is in Å². The last column is the share of the two atoms' separate motion at 300 K that their moving together removes.

| Pair | Length (Å) | In the primitive cell | σ² at 20 K | σ² at 100 K | σ² at 200 K | σ² at 300 K | σ² at 450 K | σ² at 600 K | Correlation |
| --- | --- | --- | --- | --- | --- | --- | --- | --- | --- |
| Si–O | 1.611 | 1 | 0.0017 | 0.0018 | 0.0018 | 0.0018 | 0.0020 | 0.0023 | 93% |
| Si–O | 1.619 | 1 | 0.0018 | 0.0018 | 0.0018 | 0.0019 | 0.0021 | 0.0023 | 92% |
| Si–O | 1.637 | 1 | 0.0019 | 0.0019 | 0.0019 | 0.0020 | 0.0022 | 0.0025 | 88% |
| Si–O | 1.648 | 1 | 0.0019 | 0.0019 | 0.0020 | 0.0021 | 0.0023 | 0.0027 | 90% |
| Si–Se | 2.228 | 1 | 0.0019 | 0.0019 | 0.0021 | 0.0026 | 0.0034 | 0.0043 | 88% |
| Si–Se | 2.236 | 1 | 0.0020 | 0.0020 | 0.0023 | 0.0028 | 0.0037 | 0.0047 | 89% |
| Si–Se | 2.243 | 1 | 0.0019 | 0.0020 | 0.0022 | 0.0027 | 0.0035 | 0.0045 | 88% |
| Si–Se | 2.244 | 1 | 0.0019 | 0.0020 | 0.0022 | 0.0027 | 0.0035 | 0.0044 | 88% |
| Si–Se | 2.244 | 1 | 0.0020 | 0.0020 | 0.0023 | 0.0028 | 0.0037 | 0.0047 | 87% |
| Si–Se | 2.257 | 1 | 0.0020 | 0.0020 | 0.0023 | 0.0028 | 0.0037 | 0.0047 | 88% |
| Si–Se | 2.268 | 2 | 0.0019 | 0.0020 | 0.0022 | 0.0027 | 0.0036 | 0.0046 | 85% |
| Si–Se | 2.278 | 2 | 0.0020 | 0.0020 | 0.0023 | 0.0029 | 0.0038 | 0.0048 | 87% |
| Si–Se | 2.281 | 1 | 0.0020 | 0.0021 | 0.0024 | 0.0030 | 0.0039 | 0.0050 | 87% |
| Si–Se | 2.289 | 2 | 0.0021 | 0.0021 | 0.0025 | 0.0030 | 0.0040 | 0.0051 | 85% |
| Si–Se | 2.293 | 1 | 0.0021 | 0.0022 | 0.0025 | 0.0031 | 0.0041 | 0.0053 | 86% |
| Si–Se | 2.298 | 2 | 0.0021 | 0.0022 | 0.0026 | 0.0032 | 0.0042 | 0.0054 | 83% |
| Si–Se | 2.308 | 2 | 0.0021 | 0.0022 | 0.0026 | 0.0032 | 0.0043 | 0.0055 | 84% |
| Si–Se | 2.316 | 2 | 0.0022 | 0.0022 | 0.0026 | 0.0033 | 0.0044 | 0.0056 | 86% |
| Ti–Se | 2.347 | 1 | 0.0018 | 0.0019 | 0.0023 | 0.0030 | 0.0042 | 0.0054 | 87% |
| Ti–Se | 2.353 | 1 | 0.0018 | 0.0019 | 0.0023 | 0.0030 | 0.0041 | 0.0054 | 86% |
| Ti–Se | 2.419 | 2 | 0.0022 | 0.0023 | 0.0031 | 0.0042 | 0.0059 | 0.0077 | 82% |
| Ti–Se | 2.434 | 2 | 0.0023 | 0.0025 | 0.0035 | 0.0047 | 0.0066 | 0.0087 | 79% |
| Ti–Se | 2.480 | 2 | 0.0023 | 0.0025 | 0.0034 | 0.0046 | 0.0065 | 0.0085 | 81% |
| Ti–Se | 2.481 | 2 | 0.0022 | 0.0025 | 0.0033 | 0.0045 | 0.0064 | 0.0083 | 80% |
| Ti–Se | 2.518 | 1 | 0.0023 | 0.0025 | 0.0035 | 0.0047 | 0.0067 | 0.0088 | 80% |
| Ti–Se | 2.523 | 1 | 0.0025 | 0.0027 | 0.0039 | 0.0053 | 0.0075 | 0.0099 | 77% |
| Ti–Se | 2.631 | 2 | 0.0026 | 0.0031 | 0.0045 | 0.0062 | 0.0089 | 0.0117 | 72% |
| Ti–Se | 2.662 | 2 | 0.0027 | 0.0033 | 0.0049 | 0.0068 | 0.0098 | 0.0129 | 71% |
| Ti–Se | 2.664 | 1 | 0.0029 | 0.0035 | 0.0054 | 0.0075 | 0.0109 | 0.0144 | 65% |
| Ti–Se | 2.666 | 2 | 0.0030 | 0.0038 | 0.0058 | 0.0082 | 0.0119 | 0.0157 | 65% |
| Ti–Se | 2.684 | 1 | 0.0031 | 0.0038 | 0.0059 | 0.0084 | 0.0122 | 0.0161 | 64% |
| Ti–Se | 2.706 | 2 | 0.0031 | 0.0040 | 0.0062 | 0.0088 | 0.0128 | 0.0169 | 63% |
| Ti–Se | 2.941 | 1 | 0.0037 | 0.0056 | 0.0096 | 0.0138 | 0.0204 | 0.0270 | 44% |
| Ti–Se | 3.102 | 1 | 0.0054 | 0.0110 | 0.0203 | 0.0299 | 0.0445 | 0.0591 | 13% |

Where a shell is narrow, a measurement sees its thermal σ² and the static variance of its lengths added together. By kind, and split at any gap of over 0.2 Å, these are:

| Pair | Contacts in the primitive cell | Mean length (Å) | Static variance (Å²) | Thermal σ² at 20 K (Å²) | At 300 K | Range of lengths (Å) | Range of σ² at 300 K |
| --- | --- | --- | --- | --- | --- | --- | --- |
| Si–O | 4 | 1.629 | 0.0002 | 0.0018 | 0.0019 | 1.611 to 1.648 | 0.0018 to 0.0021 |
| Si–Se | 20 | 2.277 | 0.0007 | 0.0020 | 0.0029 | 2.228 to 2.316 | 0.0026 to 0.0033 |
| Ti–Se from 2.35 Å | 22 | 2.548 | 0.0140 | 0.0025 | 0.0058 | 2.347 to 2.706 | 0.0030 to 0.0088 |
| Ti–Se from 2.94 Å | 2 | 3.021 | 0.0065 | 0.0046 | 0.0219 | 2.941 to 3.102 | 0.0138 to 0.0299 |

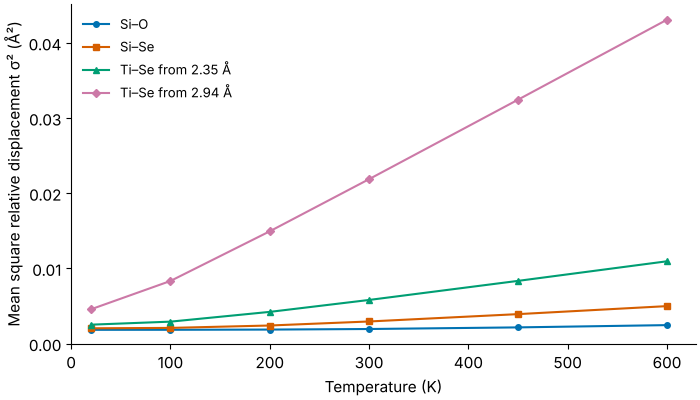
The mean σ² of each kind of near contact in F1. A stiff bond has a small value that rises slowly.

### Pair distribution

Every pair within 13.5 Å adds a Gaussian of variance σ² at its distance. With ρᵢⱼ(r) the pairs of two elements per Å and per atom, each counted from both of its atoms, ρ the atoms per Å³ and w an element's weight, G(r) = Σ wᵢ·wⱼ·ρᵢⱼ(r)/(⟨w⟩²·r) − 4πr·ρ. Here ρ = 1/23.242. For X-rays w is taken as the atomic number, and for neutrons it is the natural element's scattering length in pymatgen's table. That length is negative for Ti, whose pairs with the other elements give negative peaks. At 300 K, in 1/Å²:

| r (Å) | X-rays | neutrons |
| --- | --- | --- |
| 1.20 | −0.65 | −0.65 |
| 1.30 | −0.70 | −0.70 |
| 1.40 | −0.76 | −0.76 |
| 1.50 | −0.81 | −0.79 |
| 1.60 | −0.68 | 0.07 |
| 1.70 | −0.85 | −0.59 |
| 1.80 | −0.97 | −0.97 |
| 1.90 | −1.03 | −1.03 |
| 2.00 | −1.08 | −1.08 |
| 2.10 | −1.10 | −1.08 |
| 2.20 | 0.04 | 0.76 |
| 2.30 | 1.54 | 2.16 |
| 2.40 | 0.38 | −1.93 |
| 2.50 | 0.19 | −2.57 |
| 2.60 | −0.15 | −2.31 |
| 2.70 | −0.37 | −2.34 |
| 2.80 | −1.09 | −1.87 |
| 2.90 | −1.40 | −1.63 |
| 3.00 | −1.39 | −1.37 |
| 3.10 | −1.32 | −0.93 |
| 3.20 | −1.11 | −0.28 |
| 3.30 | −0.50 | 0.36 |
| 3.40 | 1.11 | 1.75 |
| 3.50 | 3.22 | 4.29 |
| 3.60 | 3.96 | 5.56 |
| 3.70 | 3.55 | 5.29 |
| 3.80 | 2.40 | 3.92 |
| 3.90 | 1.13 | 2.30 |
| 4.00 | 0.01 | 0.74 |
| 4.10 | −0.40 | −0.14 |
| 4.20 | −0.39 | −0.57 |
| 4.30 | −0.67 | −1.19 |
| 4.40 | −1.07 | −1.76 |
| 4.50 | −1.22 | −1.89 |
| 4.60 | −1.07 | −1.63 |
| 4.70 | −0.98 | −1.45 |
| 4.80 | −0.98 | −1.36 |
| 4.90 | −0.81 | −1.06 |
| 5.00 | −0.40 | −0.49 |
| 5.10 | −0.06 | −0.08 |
| 5.20 | −0.29 | −0.55 |
| 5.30 | −0.53 | −0.95 |
| 5.40 | −0.49 | −0.91 |
| 5.50 | −0.35 | −1.01 |
| 5.60 | −0.53 | −1.41 |
| 5.70 | −0.84 | −1.43 |
| 5.80 | −0.98 | −1.03 |
| 5.90 | −0.80 | −0.60 |
| 6.00 | −0.01 | 0.07 |
| 6.10 | 1.34 | 1.39 |
| 6.20 | 2.38 | 2.68 |
| 6.30 | 2.10 | 2.52 |
| 6.40 | 0.84 | 1.19 |
| 6.50 | −0.14 | 0.20 |
| 6.60 | −0.33 | 0.04 |
| 6.70 | 0.02 | 0.36 |
| 6.80 | 0.52 | 0.78 |
| 6.90 | 0.94 | 1.13 |
| 7.00 | 1.30 | 1.65 |
| 7.10 | 1.45 | 2.09 |
| 7.20 | 1.39 | 2.12 |
| 7.30 | 0.92 | 1.40 |
| 7.40 | −0.06 | −0.11 |
| 7.50 | −1.01 | −1.47 |
| 7.60 | −1.43 | −2.01 |
| 7.70 | −1.39 | −1.90 |
| 7.80 | −1.11 | −1.47 |
| 7.90 | −0.83 | −1.07 |
| 8.00 | −0.95 | −1.17 |

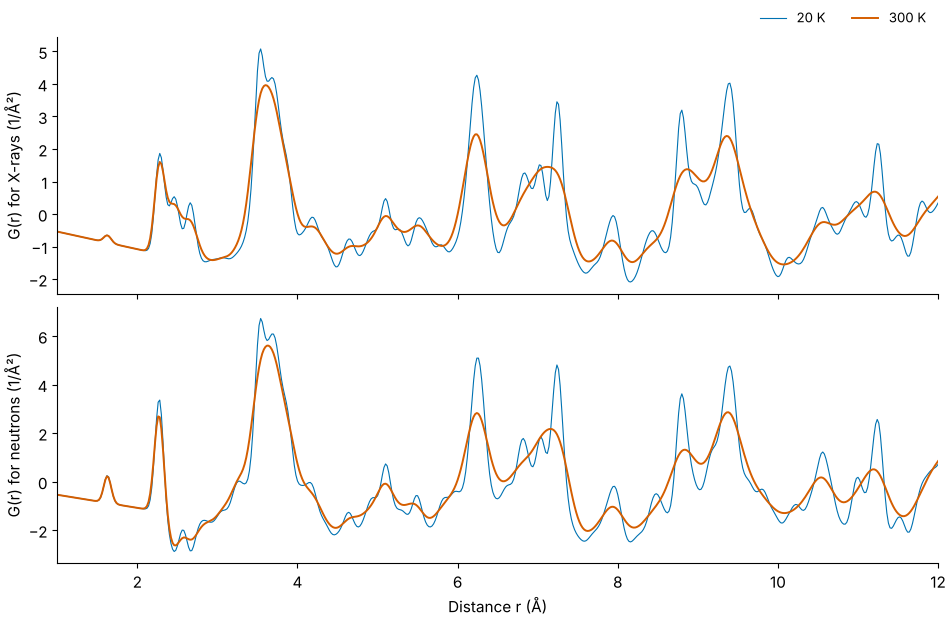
The reduced pair distribution function of F1 at 20 and 300 K, weighted for X-rays and for neutrons. The peaks' widths come from harmonic vibration alone, with no instrument's blur.

### Kinetic energies and isotopes

An atom's kinetic energy K is half of its share of every mode's energy, and its mean force constant is its mass times its mean square angular frequency. K exceeds the classical 3kT/2 by an amount that, when hot, goes as the force constant over the mass, so among one element's sites the stiffest draws the heavy isotopes most. Modes too soft to count elsewhere are given their classical energy here. For a nominal isotope one unit heavier than the element's mean mass m, whether or not it has one, ln β = (K/kT − 3/2)/(m + 1), to first order in the mass. For the first site below at 300 K that is (60.356/25.852 − 1.5)/(16.00 + 1) = 49.10×10⁻³. Between two phases at equilibrium the difference of their 1000 ln β is the vibrational part of the fractionation, per thousand. In the heaviest elements the nucleus's size matters more.

| Element | Atoms | Nearest neighbour (Å) | K at 20 K (meV) | K at 300 K | K at 600 K | Force constant (N/m) | 1000 ln β at 300 K | At 600 K |
| --- | --- | --- | --- | --- | --- | --- | --- | --- |
| O | 1 | 1.619 | 46.558 | 60.356 | 90.335 | 350 | 49.10 | 14.54 |
| O | 1 | 1.611 | 45.630 | 59.996 | 90.193 | 347 | 48.28 | 14.38 |
| Si | 1 | 2.243 | 34.893 | 49.756 | 83.335 | 262 | 14.60 | 3.84 |
| Si | 1 | 1.619 | 40.171 | 53.808 | 85.838 | 384 | 19.99 | 5.51 |
| Si | 1 | 1.611 | 45.015 | 57.498 | 88.091 | 493 | 24.90 | 7.01 |
| Si | 1 | 1.648 | 38.615 | 52.572 | 85.050 | 345 | 18.34 | 4.98 |
| Si | 1 | 2.228 | 34.622 | 49.623 | 83.263 | 259 | 14.42 | 3.80 |
| Si | 1 | 2.236 | 33.960 | 49.163 | 83.005 | 247 | 13.81 | 3.62 |
| Ti | 1 | 2.419 | 21.055 | 43.016 | 79.723 | 166 | 3.36 | 0.86 |
| Ti | 1 | 2.347 | 22.115 | 43.530 | 79.994 | 187 | 3.76 | 0.96 |
| Ti | 1 | 2.434 | 20.445 | 42.793 | 79.607 | 157 | 3.18 | 0.81 |
| Ti | 1 | 2.353 | 22.115 | 43.518 | 79.988 | 186 | 3.75 | 0.96 |
| Se | 1 | 2.316 | 14.224 | 41.067 | 78.729 | 148 | 1.11 | 0.28 |
| Se | 1 | 2.243 | 14.694 | 41.304 | 78.858 | 165 | 1.22 | 0.31 |
| Se | 1 | 2.278 | 14.159 | 41.232 | 78.819 | 160 | 1.19 | 0.31 |
| Se | 1 | 2.268 | 14.597 | 41.367 | 78.890 | 169 | 1.25 | 0.32 |
| Se | 1 | 2.289 | 14.136 | 41.123 | 78.760 | 152 | 1.13 | 0.29 |
| Se | 1 | 2.244 | 13.162 | 40.802 | 78.592 | 131 | 0.98 | 0.25 |
| Se | 1 | 2.419 | 12.660 | 40.525 | 78.443 | 112 | 0.84 | 0.21 |
| Se | 1 | 2.347 | 13.722 | 40.755 | 78.562 | 127 | 0.96 | 0.24 |
| Se | 1 | 2.481 | 14.074 | 40.760 | 78.560 | 126 | 0.96 | 0.24 |
| Se | 1 | 2.257 | 14.897 | 41.140 | 78.764 | 152 | 1.14 | 0.29 |
| Se | 1 | 2.308 | 13.509 | 40.994 | 78.693 | 144 | 1.07 | 0.28 |
| Se | 1 | 2.228 | 14.396 | 41.274 | 78.842 | 163 | 1.21 | 0.31 |
| Se | 1 | 2.236 | 12.564 | 40.653 | 78.516 | 121 | 0.91 | 0.23 |
| Se | 1 | 2.298 | 13.871 | 41.022 | 78.707 | 145 | 1.09 | 0.28 |
| Se | 1 | 2.434 | 12.461 | 40.447 | 78.403 | 107 | 0.81 | 0.20 |
| Se | 1 | 2.353 | 14.043 | 40.825 | 78.597 | 131 | 0.99 | 0.25 |
| Se | 1 | 2.480 | 13.991 | 40.734 | 78.547 | 125 | 0.95 | 0.24 |
| Se | 1 | 2.244 | 14.662 | 41.090 | 78.739 | 149 | 1.12 | 0.29 |

## Limits

The motion is harmonic, so the peaks are symmetric. These values have no error bar of their own. No separate long-range electric term is added to the phonons, so the splitting of longitudinal from transverse optical modes is missing at Γ and rough near it.
